# Thermoelectric transport: Dy3V3Pb2F32, polymorph S1

The bands are VASP's, in r²SCAN, with a Hubbard U where the polymorph has one.

The nominal charges in Dy3V3Pb2F32 are Dy +3, V +5, Pb +4 and F -1.

## Thermoelectric transport in Dy3V3Pb2F32 (S1)

The values are those of state S1, which stands for the polymorph. The bands, and any rates of scattering, are those of the calculation of the carriers.

### From the bands alone

The Seebeck coefficient S is the mean entropy that a carrier takes with it, over its charge. It depends on how the time between collisions changes with energy, and not on its size, so with few carriers, all of one kind, the bands nearly settle it. Rigid bands are filled to each doping. Two simple models show how much it hangs on the scattering: one time for all carriers, and a rate in proportion to the density of states, as sound waves give. σ/τ is the conductivity for each second of that one time. A mean S is tr(σS)/tr σ, in which each direction counts by its conductivity, so off-diagonal terms can put it outside the three entries shown. The second model's rate can turn the sign of S, which is that model's doing and no prediction. Where heat excites about as many carriers as the doping gives, electrons and holes cancel in S, which then hangs on the gap and on the ratio of their times.

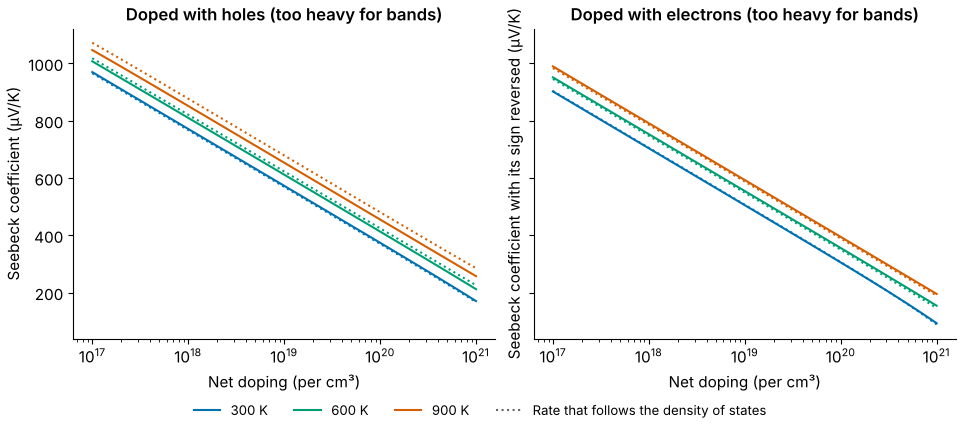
The Seebeck coefficient of Dy3V3Pb2F32 (S1) from its bands alone, for grains side by side. Solid lines give every carrier the same time between collisions, and dotted ones a rate of scattering in proportion to the density of states. Where the carriers are too heavy for bands, the values are only formal.

With holes, which are too heavy for band transport, so that these are formal values, BoltzTraP2's sums give the following, with S in μV/K:

| T (K) | Net doping per cm³ | Fermi level into the band (eV) | S xx | S yy | S zz | Mean S | Mean S in the second model | σ/τ (S/(m s)) |
| --- | --- | --- | --- | --- | --- | --- | --- | --- |
| 300 | 10¹⁷ | −0.270 | +1032 | +961 | +1027 | +970 | +966 | 2.64×10¹³ |
| 300 | 3×10¹⁷ | −0.242 | +937 | +866 | +932 | +875 | +871 | 7.92×10¹³ |
| 300 | 10¹⁸ | −0.210 | +833 | +763 | +829 | +772 | +768 | 2.64×10¹⁴ |
| 300 | 3×10¹⁸ | −0.182 | +739 | +668 | +734 | +677 | +673 | 7.91×10¹⁴ |
| 300 | 10¹⁹ | −0.151 | +635 | +564 | +630 | +573 | +569 | 2.64×10¹⁵ |
| 300 | 3×10¹⁹ | −0.122 | +540 | +469 | +536 | +478 | +474 | 7.88×10¹⁵ |
| 300 | 10²⁰ | −0.091 | +436 | +365 | +432 | +374 | +370 | 2.60×10¹⁶ |
| 300 | 3×10²⁰ | −0.062 | +341 | +269 | +336 | +278 | +275 | 7.55×10¹⁶ |
| 300 | 10²¹ | −0.028 | +234 | +161 | +229 | +171 | +167 | 2.25×10¹⁷ |
| 600 | 10¹⁷ | −0.571 | +1074 | +998 | +1065 | +1008 | +1018 | 1.20×10¹³ |
| 600 | 3×10¹⁷ | −0.514 | +982 | +904 | +972 | +913 | +924 | 3.59×10¹³ |
| 600 | 10¹⁸ | −0.452 | +880 | +801 | +869 | +810 | +821 | 1.20×10¹⁴ |
| 600 | 3×10¹⁸ | −0.395 | +786 | +706 | +774 | +716 | +727 | 3.59×10¹⁴ |
| 600 | 10¹⁹ | −0.332 | +682 | +602 | +671 | +612 | +623 | 1.20×10¹⁵ |
| 600 | 3×10¹⁹ | −0.276 | +588 | +508 | +576 | +517 | +528 | 3.58×10¹⁵ |
| 600 | 10²⁰ | −0.213 | +484 | +404 | +472 | +413 | +425 | 1.18×10¹⁶ |
| 600 | 3×10²⁰ | −0.155 | +389 | +308 | +378 | +318 | +330 | 3.48×10¹⁶ |
| 600 | 10²¹ | −0.090 | +285 | +201 | +273 | +212 | +226 | 1.07×10¹⁷ |
| 900 | 10¹⁷ | −0.879 | +1125 | +1027 | +1109 | +1047 | +1072 | 7.94×10¹² |
| 900 | 3×10¹⁷ | −0.794 | +1036 | +934 | +1018 | +955 | +980 | 2.39×10¹³ |
| 900 | 10¹⁸ | −0.701 | +934 | +830 | +917 | +852 | +877 | 7.97×10¹³ |
| 900 | 3×10¹⁸ | −0.615 | +840 | +736 | +823 | +757 | +783 | 2.39×10¹⁴ |
| 900 | 10¹⁹ | −0.522 | +737 | +632 | +720 | +654 | +679 | 7.97×10¹⁴ |
| 900 | 3×10¹⁹ | −0.437 | +642 | +537 | +625 | +559 | +584 | 2.39×10¹⁵ |
| 900 | 10²⁰ | −0.343 | +538 | +433 | +522 | +455 | +481 | 7.92×10¹⁵ |
| 900 | 3×10²⁰ | −0.257 | +444 | +338 | +427 | +361 | +387 | 2.34×10¹⁶ |
| 900 | 10²¹ | −0.159 | +341 | +233 | +325 | +258 | +285 | 7.40×10¹⁶ |

With four different tenths of the k-points left out of the fit, the mean S at 300 K and 10¹⁹ holes per cm³ is +572.8, +572.9, +573.0 and +573.2.

With electrons, which are too heavy for band transport, so that these are formal values, BoltzTraP2's sums give the following, with S in μV/K:

| T (K) | Net doping per cm³ | Fermi level into the band (eV) | S xx | S yy | S zz | Mean S | Mean S in the second model | σ/τ (S/(m s)) |
| --- | --- | --- | --- | --- | --- | --- | --- | --- |
| 300 | 10¹⁷ | −0.246 | −901 | −953 | −1080 | −902 | −904 | 8.51×10¹³ |
| 300 | 3×10¹⁷ | −0.217 | −806 | −858 | −986 | −808 | −809 | 2.55×10¹⁴ |
| 300 | 10¹⁸ | −0.186 | −703 | −755 | −883 | −704 | −706 | 8.51×10¹⁴ |
| 300 | 3×10¹⁸ | −0.158 | −608 | −660 | −788 | −609 | −611 | 2.55×10¹⁵ |
| 300 | 10¹⁹ | −0.126 | −504 | −556 | −684 | −505 | −507 | 8.49×10¹⁵ |
| 300 | 3×10¹⁹ | −0.098 | −409 | −461 | −590 | −410 | −412 | 2.53×10¹⁶ |
| 300 | 10²⁰ | −0.066 | −304 | −358 | −488 | −305 | −307 | 8.29×10¹⁶ |
| 300 | 3×10²⁰ | −0.035 | −206 | −263 | −397 | −207 | −208 | 2.35×10¹⁷ |
| 300 | 10²¹ | +0.004 | −91 | −160 | −303 | −93 | −89 | 6.18×10¹⁷ |
| 600 | 10¹⁷ | −0.531 | −950 | −1003 | −1121 | −952 | −946 | 3.58×10¹³ |
| 600 | 3×10¹⁷ | −0.474 | −855 | −909 | −1027 | −857 | −851 | 1.07×10¹⁴ |
| 600 | 10¹⁸ | −0.412 | −751 | −805 | −923 | −753 | −747 | 3.58×10¹⁴ |
| 600 | 3×10¹⁸ | −0.355 | −657 | −710 | −829 | −658 | −653 | 1.07×10¹⁵ |
| 600 | 10¹⁹ | −0.293 | −553 | −606 | −725 | −555 | −549 | 3.57×10¹⁵ |
| 600 | 3×10¹⁹ | −0.236 | −458 | −512 | −630 | −460 | −454 | 1.07×10¹⁶ |
| 600 | 10²⁰ | −0.173 | −354 | −408 | −526 | −356 | −350 | 3.50×10¹⁶ |
| 600 | 3×10²⁰ | −0.114 | −258 | −313 | −430 | −260 | −254 | 1.00×10¹⁷ |
| 600 | 10²¹ | −0.046 | −152 | −208 | −322 | −154 | −146 | 2.85×10¹⁷ |
| 900 | 10¹⁷ | −0.834 | −988 | −1027 | −1104 | −990 | −984 | 2.00×10¹³ |
| 900 | 3×10¹⁷ | −0.748 | −894 | −932 | −1009 | −895 | −889 | 6.01×10¹³ |
| 900 | 10¹⁸ | −0.655 | −790 | −829 | −906 | −791 | −786 | 2.00×10¹⁴ |
| 900 | 3×10¹⁸ | −0.570 | −695 | −735 | −811 | −697 | −691 | 6.01×10¹⁴ |
| 900 | 10¹⁹ | −0.476 | −592 | −632 | −707 | −593 | −588 | 2.00×10¹⁵ |
| 900 | 3×10¹⁹ | −0.391 | −497 | −537 | −613 | −498 | −493 | 5.98×10¹⁵ |
| 900 | 10²⁰ | −0.297 | −393 | −433 | −508 | −395 | −389 | 1.97×10¹⁶ |
| 900 | 3×10²⁰ | −0.210 | −298 | −338 | −413 | −300 | −294 | 5.73×10¹⁶ |
| 900 | 10²¹ | −0.112 | −194 | −233 | −305 | −196 | −190 | 1.71×10¹⁷ |

With four different tenths of the k-points left out of the fit, the mean S at 300 K and 10¹⁹ electrons per cm³ is −505.3, −505.3, −505.3 and −505.3.

### Limits

The error bar on a Seebeck coefficient from the bands alone is its largest change when a tenth of the k-points is left out of the fit. That covers the sampling alone, and not the functional or the model. The 4f electrons are held in the core, so their levels and moments, which may trap or scatter carriers, are left out. No power factor is given for holes. The holes' conductivity mass is over 3 electron masses, so they would go only about an atomic spacing between collisions, and band transport doesn't describe them. No power factor is given for electrons. The electrons' conductivity mass is over 3 electron masses, so they would go only about an atomic spacing between collisions, and band transport doesn't describe them. The holes are so heavy that they may hop, and the Seebeck coefficient of a band then doesn't apply. The electrons are so heavy that they may hop, and the Seebeck coefficient of a band then doesn't apply. The bands are taken as rigid, and as they are at 0 K. Whether the crystal can be doped so far, or survives these temperatures, isn't decided here.
